# Compression and biaxial strain: Sr3Y13Al4, polymorph F1

Sr3Y13Al4 is treated as an alloy, with no charges.

## Compression and biaxial strain of Sr3Y13Al4, polymorph F1

The elastic constants hold for small strains. These calculations go further, to see how the crystal stiffens under pressure, which of its bonds give way, and what it would cost to hold it to a substrate.

This polymorph has several orderings, and the values are for one of them: F1-1, 20 atoms in C2/m, standing for 95% of the weight at 300 K.

### The set-up

The settings and the unstrained structure are those of the elastic constants: VASP with plane waves up to 600 eV and r²SCAN+rVV10, in a cell of 20 atoms with a 11×7×2 k-mesh. In this calculation the cell at rest has no gap, so every cell's levels are filled by linear tetrahedra, whether or not its distortion opens one. There is no spin polarisation or spin–orbit coupling. Normal stresses first have the finite basis's offset taken off, which the strained cells put at 0.013 GPa, with tension positive, times the unstrained volume over the cell's own. The unstrained cell keeps a stress of -0.008 -0.003 -0.007 0.000 -0.001 0.000 GPa, with tension positive and in the order xx, yy, zz, yz, xz, xy. All pressures, stresses and energies here are counted from the unstrained cell's. A relaxation starts from a guess in the open learned potential PET-OMat, as far as that stays near the start, and DFT takes it to forces under 10 meV/Å, or 20 after eight points. One that doesn't get there may end by repeating its best geometry. For each point the listings have VASP's last cycle, its energy in eV and its stress, and then the largest force. The stress is in kbar, in the order xx, yy, zz, xy, yz, zx, and is positive in compression, so a tenth of the mean of the first three is a pressure in GPa. The unstrained cell's last point was:

```
DAV:   5    -0.348923507913E+03    0.40510E-06   -0.10347E-06 12720   0.225E-03
   1 F= -.34892351E+03 E0= -.34892351E+03  d E =0.000000E+00
  in kB      -0.05330    -0.10740    -0.06678    -0.00000     0.00000     0.01311
```

### Under pressure

At each pressure the cell and the atoms relax to the least enthalpy, E + PV. The cell keeps its atoms and whatever symmetry it has, so a transition that needs a larger or less symmetric one would not show. Space groups are those found within 0.01 Å.

At a target of -0.50 GPa the points were:

```
point 1
DAV:  40    -0.348906396775E+03    0.25057E-06   -0.65668E-06 10984   0.747E-03
   1 F= -.34890640E+03 E0= -.34890640E+03  d E =0.000000E+00
  in kB      -5.58947    -5.55892    -5.43156     0.00000    -0.00000     0.06110
  largest force 11.3 meV/Å
point 2
DAV:  80    -0.348906396063E+03    0.17182E-07   -0.87553E-06 21495   0.595E-03
   1 F= -.34890640E+03 E0= -.34890640E+03  d E =0.000000E+00
  in kB      -5.61896    -5.56343    -5.44937     0.00000    -0.00000     0.06578
  largest force 11.1 meV/Å
point 3
DAV:  12    -0.348909982905E+03    0.62537E-07   -0.10455E-06 12780   0.254E-03
   1 F= -.34890998E+03 E0= -.34890998E+03  d E =0.000000E+00
  in kB      -4.95564    -5.04005    -5.00075     0.00000    -0.00000     0.01320
  largest force 3.3 meV/Å
```

The last point's cell, positions and forces are:

```
  volume of cell :      643.81
      direct lattice vectors                 reciprocal lattice vectors
     0.000000000 -3.804414604 -0.000000000    -0.079245197 -0.262852529 -0.008347171
    -6.309756828  1.902207302  0.002146997    -0.158490394  0.000000000 -0.016694342
     2.825118136 -0.000000000-26.820709367    -0.000012687  0.000000000 -0.037285958

 POSITION                                       TOTAL-FORCE (eV/Angst)
 -----------------------------------------------------------------------------------
     -3.77374     -1.90221    -11.02290        -0.000407     -0.000000      0.000037
      0.28910     -0.00000    -15.79566         0.000407     -0.000000     -0.000037
     -1.96802     -0.00000    -20.50594        -0.000377     -0.000000     -0.001118
     -1.51662     -1.90221     -6.31262         0.000377      0.000000      0.001118
     -0.19154      0.00000    -24.80370         0.000170     -0.000000     -0.000424
      0.00000     -1.90221      0.00000        -0.000000     -0.000000     -0.000000
     -3.29310     -1.90221     -2.01486        -0.000170      0.000000      0.000424
      0.30828     -1.90221     -9.99328        -0.000090     -0.000000     -0.002204
      1.41256     -1.90221    -13.41035        -0.000000     -0.000000      0.000000
     -1.55455     -0.00000    -12.05279         0.000167     -0.000000     -0.001860
     -1.93009     -1.90221    -14.76577        -0.000167      0.000000      0.001860
     -0.84717     -1.90221    -18.16919         0.000638      0.000000      0.001232
     -3.79292      0.00000    -16.82529         0.000090      0.000000      0.002204
     -4.23280     -1.90221    -19.55776        -0.000431      0.000000      0.000193
     -3.10131     -1.90221    -22.83026         0.000632      0.000000      0.003216
      0.23734     -1.90221    -21.61479         0.000585      0.000000     -0.000445
     -0.38333     -0.00000     -3.98830        -0.000632     -0.000000     -0.003216
     -3.72197      0.00000     -5.20377        -0.000585      0.000000      0.000445
      0.74816      0.00000     -7.26080         0.000431     -0.000000     -0.000193
     -2.63746      0.00000     -8.64937        -0.000638      0.000000     -0.001232
 -----------------------------------------------------------------------------------
    total drift:                                0.000000      0.000000     -0.000000
```

At a target of 0.50 GPa the points were:

```
point 1
DAV:  26    -0.348907447386E+03   -0.57928E-05   -0.28813E-05 18168   0.125E-02
   1 F= -.34890745E+03 E0= -.34890745E+03  d E =0.000000E+00
  in kB       5.79185     5.60984     5.51635    -0.00000     0.00000    -0.13630
  largest force 16.6 meV/Å
point 2
DAV:  58    -0.348907419676E+03   -0.39563E-06   -0.18052E-06 16785   0.314E-03
   1 F= -.34890742E+03 E0= -.34890742E+03  d E =0.000000E+00
  in kB       5.47489     5.33925     5.29616     0.00000     0.00000    -0.06283
  largest force 12.0 meV/Å
point 3
DAV:  12    -0.348910367373E+03    0.87373E-07   -0.62109E-07 12525   0.233E-03
   1 F= -.34891037E+03 E0= -.34891037E+03  d E =0.000000E+00
  in kB       4.90451     4.86519     4.90859     0.00000     0.00000     0.01949
  largest force 3.0 meV/Å
```

The last point's cell, positions and forces are:

```
  volume of cell :      626.44
      direct lattice vectors                 reciprocal lattice vectors
    -0.000000000 -3.775862412 -0.000000000    -0.079829412 -0.264840159 -0.008436683
    -6.263455895  1.887931206  0.000948623    -0.159658825  0.000000000 -0.016873366
     2.799399709 -0.000000000-26.488424173    -0.000005718  0.000000000 -0.037752944

 POSITION                                       TOTAL-FORCE (eV/Angst)
 -----------------------------------------------------------------------------------
     -3.75163     -1.88793    -10.87374         0.000321      0.000000      0.000003
      0.28757     -0.00000    -15.61374        -0.000321     -0.000000     -0.000003
     -1.94524     -0.00000    -20.29888         0.000332      0.000000      0.000970
     -1.51881     -1.88793     -6.18859        -0.000332     -0.000000     -0.000970
     -0.18778     -0.00000    -24.53528        -0.000432      0.000000      0.000602
     -0.00000     -1.88793     -0.00000        -0.000000      0.000000      0.000000
     -3.27628     -1.88793     -1.95219         0.000432     -0.000000     -0.000602
      0.29504     -1.88793     -9.84670        -0.000150     -0.000000     -0.000119
      1.39970     -1.88793    -13.24421        -0.000000      0.000000      0.000000
     -1.54161      0.00000    -11.89788        -0.000369      0.000000      0.000233
     -1.92245     -1.88793    -14.58960         0.000369     -0.000000     -0.000233
     -0.83634     -1.88793    -17.97387        -0.000528     -0.000000     -0.000062
     -3.75910     -0.00000    -16.64077         0.000150      0.000000      0.000119
     -4.19978     -1.88793    -19.35278         0.000092     -0.000000     -0.000050
     -3.07191     -1.88793    -22.60726        -0.000076     -0.000000     -0.002992
      0.25018     -1.88793    -21.39963        -0.000036     -0.000000     -0.000170
     -0.39215     -0.00000     -3.88022         0.000076      0.000000      0.002992
     -3.71424      0.00000     -5.08785         0.000036      0.000000      0.000170
      0.73573     -0.00000     -7.13469        -0.000092      0.000000      0.000050
     -2.62772     -0.00000     -8.51361         0.000528      0.000000      0.000062
 -----------------------------------------------------------------------------------
    total drift:                                0.000000     -0.000000     -0.000000
```

At a target of 1.00 GPa the points were:

```
point 1
DAV:  56    -0.348862861935E+03    0.45007E-06   -0.36839E-06 15360   0.633E-03
   1 F= -.34886286E+03 E0= -.34886286E+03  d E =0.000000E+00
  in kB      11.04061    10.85830    10.63285    -0.00000     0.00000    -0.16776
  largest force 23.1 meV/Å
point 2
DAV:  12    -0.348874058926E+03    0.72852E-06   -0.80845E-06 16632   0.675E-03
   1 F= -.34887406E+03 E0= -.34887406E+03  d E =0.000000E+00
  in kB       9.79481     9.73926     9.84791    -0.00000    -0.00000     0.03686
  largest force 6.2 meV/Å
```

The last point's cell, positions and forces are:

```
  volume of cell :      618.59
      direct lattice vectors                 reciprocal lattice vectors
    -0.000000015 -3.763082052 -0.000000002    -0.080110126 -0.265739621 -0.008479811
    -6.241465953  1.881541051  0.000544397    -0.160220249  0.000000001 -0.016959621
     2.787871537 -0.000000000-26.337467210    -0.000003312  0.000000000 -0.037969074

 POSITION                                       TOTAL-FORCE (eV/Angst)
 -----------------------------------------------------------------------------------
     -3.74092     -1.88154    -10.80633         0.000684     -0.000000      0.000295
      0.28733      0.00000    -15.53059        -0.000684      0.000000     -0.000295
     -1.93427      0.00000    -20.20263         0.000634     -0.000000      0.001694
     -1.51933     -1.88154     -6.13429        -0.000634      0.000000     -0.001694
     -0.18538      0.00000    -24.41188        -0.001284      0.000000      0.001454
     -0.00000     -1.88154     -0.00000         0.000000      0.000000     -0.000000
     -3.26822     -1.88154     -1.92504         0.001284     -0.000000     -0.001454
      0.28897     -1.88154     -9.78066        -0.000087      0.000000      0.000470
      1.39394     -1.88154    -13.16873         0.000000      0.000000     -0.000000
     -1.53523      0.00000    -11.82762        -0.000667      0.000000      0.000508
     -1.91837     -1.88154    -14.50930         0.000667     -0.000000     -0.000508
     -0.83092     -1.88154    -17.88400        -0.000840      0.000000     -0.000858
     -3.74257      0.00000    -16.55626         0.000087     -0.000000     -0.000470
     -4.18436     -1.88154    -19.25847         0.000087     -0.000000      0.000368
     -3.05764     -1.88154    -22.50352         0.000246      0.000000     -0.006184
      0.25601     -1.88154    -21.30098        -0.000076      0.000000     -0.000014
     -0.39595      0.00000     -3.83341        -0.000246     -0.000000      0.006184
     -3.70961      0.00000     -5.03595         0.000076     -0.000000      0.000014
      0.73076      0.00000     -7.07845        -0.000087      0.000000     -0.000368
     -2.62268      0.00000     -8.45292         0.000840     -0.000000      0.000858
 -----------------------------------------------------------------------------------
    total drift:                               -0.000000     -0.000000     -0.000000
```

At a target of 2.00 GPa the points were:

```
point 1
DAV:  41    -0.348699453727E+03    0.73813E-06   -0.21011E-06 13248   0.500E-03
   1 F= -.34869945E+03 E0= -.34869945E+03  d E =0.000000E+00
  in kB      21.91276    21.75794    21.19824    -0.00000     0.00000    -0.39394
  largest force 47.1 meV/Å
point 2
DAV:  15    -0.348737693581E+03    0.47866E-06   -0.12488E-06 10608   0.372E-03
   1 F= -.34873769E+03 E0= -.34873769E+03  d E =0.000000E+00
  in kB      19.78982    19.67678    19.81374    -0.00000    -0.00000     0.04539
  largest force 12.1 meV/Å
point 3
DAV:  13    -0.348734060303E+03    0.33768E-07   -0.49308E-07 10608   0.211E-03
   1 F= -.34873406E+03 E0= -.34873406E+03  d E =0.000000E+00
  in kB      19.89353    19.86572    19.90051    -0.00000    -0.00000     0.01643
  largest force 1.1 meV/Å
```

The last point's cell, positions and forces are:

```
  volume of cell :      603.49
      direct lattice vectors                 reciprocal lattice vectors
    -0.000000015 -3.738010731 -0.000000002    -0.080672005 -0.267521971 -0.008555501
    -6.197848413  1.869005391 -0.000835482    -0.161344008  0.000000001 -0.017111002
     2.762512414 -0.000000000-26.048435311     0.000005175  0.000000000 -0.038389473

 POSITION                                       TOTAL-FORCE (eV/Angst)
 -----------------------------------------------------------------------------------
     -3.72045     -1.86901    -10.67677         0.000131     -0.000000      0.000071
      0.28512      0.00000    -15.37250        -0.000131      0.000000     -0.000071
     -1.91394      0.00000    -20.01857         0.000205     -0.000000      0.000188
     -1.52139     -1.86901     -6.03070        -0.000205      0.000000     -0.000188
     -0.18368      0.00000    -24.17454         0.000404     -0.000000     -0.000280
     -0.00000     -1.86901     -0.00000         0.000000      0.000000     -0.000000
     -3.25166     -1.86901     -1.87473        -0.000404      0.000000      0.000280
      0.27599     -1.86901     -9.65314         0.000097     -0.000000     -0.000213
      1.38126     -1.86901    -13.02422         0.000000      0.000000     -0.000000
     -1.52381      0.00000    -11.69282        -0.000161      0.000000      0.000114
     -1.91153     -1.86901    -14.35645         0.000161     -0.000000     -0.000114
     -0.82211     -1.86901    -17.71338         0.000059     -0.000000      0.000155
     -3.71133      0.00000    -16.39613        -0.000097      0.000000      0.000213
     -4.15586     -1.86901    -19.07969        -0.000144      0.000000     -0.000005
     -3.03073     -1.86901    -22.30711        -0.000605      0.000000      0.000884
      0.26567     -1.86901    -21.11390        -0.000558      0.000000      0.000106
     -0.40461      0.00000     -3.74217         0.000605     -0.000000     -0.000884
     -3.70101      0.00000     -4.93537         0.000558     -0.000000     -0.000106
      0.72052      0.00000     -6.96958         0.000144     -0.000000      0.000005
     -2.61323      0.00000     -8.33589        -0.000059      0.000000     -0.000155
 -----------------------------------------------------------------------------------
    total drift:                               -0.000000      0.000000      0.000000
```

At a target of 3.00 GPa the points were:

```
point 1
DAV:  46    -0.348453416493E+03   -0.91943E-07   -0.10112E-06 11032   0.257E-03
   1 F= -.34845342E+03 E0= -.34845342E+03  d E =0.000000E+00
  in kB      32.73022    32.82704    31.93978     0.00000     0.00000    -0.55965
  largest force 71.2 meV/Å
point 2
DAV:  15    -0.348535383176E+03    0.53049E-06   -0.27541E-06 13880   0.569E-03
   1 F= -.34853538E+03 E0= -.34853538E+03  d E =0.000000E+00
  in kB      29.64207    29.38760    29.58110    -0.00000     0.00000    -0.02189
  largest force 19.1 meV/Å
point 3
DAV:  12    -0.348524719120E+03   -0.50781E-06   -0.94538E-07 10608   0.280E-03
   1 F= -.34852472E+03 E0= -.34852472E+03  d E =0.000000E+00
  in kB      29.85415    29.82629    29.83486    -0.00000    -0.00000     0.00202
  largest force 0.8 meV/Å
```

The last point's cell, positions and forces are:

```
  volume of cell :      590.03
      direct lattice vectors                 reciprocal lattice vectors
    -0.000000015 -3.715516059 -0.000000002    -0.081207806 -0.269141617 -0.008625953
    -6.156844099  1.857758055 -0.001878486    -0.162415610  0.000000001 -0.017251906
     2.739637001 -0.000000000-25.791922716     0.000011829  0.000000000 -0.038770572

 POSITION                                       TOTAL-FORCE (eV/Angst)
 -----------------------------------------------------------------------------------
     -3.69988     -1.85776    -10.56402        -0.000290      0.000000     -0.000303
      0.28267      0.00000    -15.22978         0.000290     -0.000000      0.000303
     -1.89612      0.00000    -19.85154         0.000267     -0.000000      0.000566
     -1.52109     -1.85776     -5.94226        -0.000267      0.000000     -0.000566
     -0.18125      0.00000    -23.96262        -0.000096      0.000000     -0.000530
     -0.00000     -1.85776     -0.00000         0.000000     -0.000000      0.000000
     -3.23596     -1.85776     -1.83118         0.000096     -0.000000      0.000530
      0.26546     -1.85776     -9.54054         0.000464     -0.000000      0.000107
      1.36982     -1.85776    -12.89596         0.000000     -0.000000      0.000000
     -1.51016      0.00000    -11.57320        -0.000092      0.000000      0.000254
     -1.90704     -1.85776    -14.22060         0.000092     -0.000000     -0.000254
     -0.81447     -1.85776    -17.55958         0.000455     -0.000000     -0.000257
     -3.68266      0.00000    -16.25326        -0.000464      0.000000     -0.000107
     -4.13090     -1.85776    -18.91886         0.000196     -0.000000     -0.000700
     -3.00577     -1.85776    -22.12835        -0.000697      0.000000      0.000283
      0.27276     -1.85776    -20.94692        -0.000475      0.000000     -0.000538
     -0.41144      0.00000     -3.66545         0.000697     -0.000000     -0.000283
     -3.68997      0.00000     -4.84688         0.000475     -0.000000      0.000538
      0.71369      0.00000     -6.87494        -0.000196      0.000000      0.000700
     -2.60273      0.00000     -8.23422        -0.000455      0.000000      0.000257
 -----------------------------------------------------------------------------------
    total drift:                               -0.000000     -0.000000     -0.000000
```

Together, the points are:

| pressure (GPa) | volume (Å³/atom) | energy (meV/atom) | a, b, c (Å) | space group | Al–Y (Å) | Sr–Sr (Å) | Sr–Y (Å) | Y–Y (Å) |
| --- | --- | --- | --- | --- | --- | --- | --- | --- |
| -0.492 | 32.190 | 0.68 | 12.6195, 3.8044, 26.9691 | C2/m | 3.1688 | 3.9470 | 3.8801 | 3.5745 |
| 0.000 | 31.743 | 0.00 | 12.5727, 3.7898, 26.7969 | C2/m | 3.1586 | 3.9231 | 3.8557 | 3.5614 |
| 0.497 | 31.322 | 0.66 | 12.5269, 3.7759, 26.6359 | C2/m | 3.1487 | 3.9006 | 3.8324 | 3.5488 |
| 0.987 | 30.929 | 2.47 | 12.4829, 3.7631, 26.4846 | C2/m | 3.1394 | 3.8799 | 3.8106 | 3.5367 |
| 1.997 | 30.174 | 9.47 | 12.3957, 3.7380, 26.1945 | C2/m | 3.1213 | 3.8403 | 3.7666 | 3.5134 |
| 2.992 | 29.502 | 19.94 | 12.3137, 3.7155, 25.9370 | C2/m | 3.1047 | 3.8049 | 3.7278 | 3.4918 |

By 2.99 GPa the crystal's lengths have changed by -2.41% on average, and its mean bond lengths by -1.71% for Al–Y, -3.01% for Sr–Sr, -3.32% for Sr–Y and -1.95% for Y–Y. The columns of bonds follow the same pairs of atoms at every pressure, those that at rest are within 1.2 times an atom's nearest distance and under 1 Å longer than the sum of the covalent radii.

The Birch–Murnaghan equation of third order is P = (3K/2)(x⁷ − x⁵)[1 + (3/4)(K′ − 4)(x² − 1)], with x = (V₀/V)^(1/3). With V₀ held at 31.743 Å³/atom, a fit to 6 points gives K = 36.3 ± 0.1 GPa and K′ = 3.25 ± 0.08, where the error bars are the standard errors of the fit. It returns the pressures -0.496 0.000 0.496 0.984 1.998 2.993 GPa, and misses none by more than 0.004. The same equation fitted to the energies, with V₀ free, gives V₀ = 31.749 Å³/atom, K = 36.1 GPa and K′ = 3.38. A single crystal under pressure has the same stress everywhere, so K should equal Reuss's bound from the elastic tensor, which is 35.9 GPa.

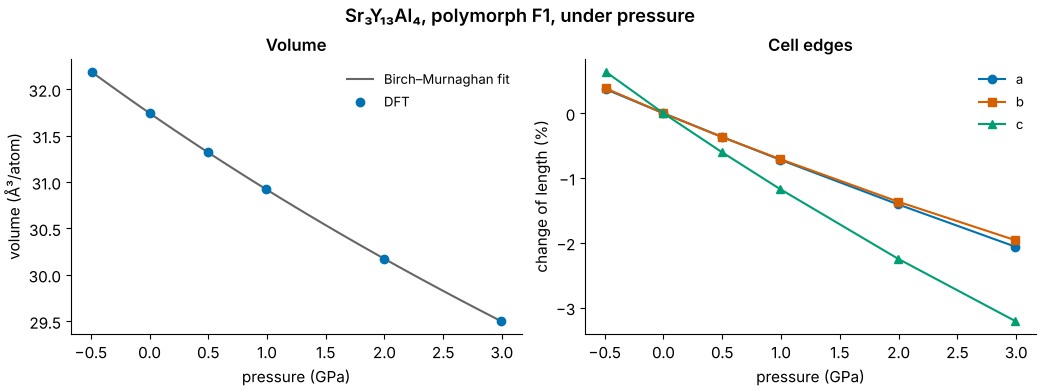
The volume of polymorph F1 against pressure (left), and the change in its cell's edges (right). That is the conventional C2/m cell of these runs, whose a, b and c at rest are 12.57, 3.79 and 26.80 Å. At 2.99 GPa the volume is 7.1% smaller than at rest.

### As a strained film

The (0 0 1) planes are the lattice's most widely spaced, with the normal (0.00, 0.00, 1.00), and are the one orientation tried for a film. That plane is stretched or squeezed equally in all directions, as a substrate would hold it, with a positive misfit for a stretch, while the atoms, the thickness and the tilt of the cell's third axis relax. The cell is bulk crystal, with no surface or interface.

At a misfit of -3.0% the points were:

```
point 1
DAV:  95    -0.348620100127E+03   -0.63930E-07   -0.87800E-07 12824   0.372E-03
   1 F= -.34862010E+03 E0= -.34862010E+03  d E =0.000000E+00
  in kB      24.84531    24.36461    -1.24651    -0.00000     0.00000    -0.49202
  largest force 64.6 meV/Å
point 2
DAV:  88    -0.348620100146E+03    0.35407E-06   -0.26785E-06 12296   0.456E-03
   1 F= -.34862010E+03 E0= -.34862010E+03  d E =0.000000E+00
  in kB      24.86076    24.37668    -1.24356    -0.00000     0.00000    -0.48696
  largest force 64.4 meV/Å
point 3
DAV:  13    -0.348622572267E+03    0.48786E-06   -0.51597E-06 11192   0.413E-03
   1 F= -.34862257E+03 E0= -.34862257E+03  d E =0.000000E+00
  in kB      25.74849    24.83405     0.19930    -0.00000     0.00000     0.03074
  largest force 11.2 meV/Å
point 4
DAV:  12    -0.348622668670E+03   -0.26350E-07   -0.54967E-07 10608   0.227E-03
   1 F= -.34862267E+03 E0= -.34862267E+03  d E =0.000000E+00
  in kB      25.58762    24.71413    -0.05341    -0.00000     0.00000     0.01634
  largest force 2.5 meV/Å
```

The last point's cell, positions and forces are:

```
  volume of cell :      612.24
      direct lattice vectors                 reciprocal lattice vectors
    -0.000000015 -3.676086700 -0.000000002    -0.082070153 -0.272028404 -0.008832086
    -6.097772371  1.838043375  0.050396207    -0.164140303  0.000000001 -0.017664173
     2.941914295 -0.000000000-27.337068835    -0.000302595  0.000000000 -0.036612931

 POSITION                                       TOTAL-FORCE (eV/Angst)
 -----------------------------------------------------------------------------------
     -3.57178     -1.83804    -11.19857         0.000219     -0.000000      0.000203
      0.41592      0.00000    -16.08810        -0.000219      0.000000     -0.000203
     -1.70315      0.00000    -20.86586         0.000123     -0.000000      0.000333
     -1.45271     -1.83804     -6.42081        -0.000123      0.000000     -0.000333
      0.01804      0.00000    -25.28743         0.000068     -0.000000      0.000500
     -0.00000     -1.83804     -0.00000         0.000000      0.000000     -0.000000
     -3.17390     -1.83804     -1.99924        -0.000068      0.000000     -0.000500
      0.35625     -1.83804    -10.14774         0.000344     -0.000000      0.000054
      1.47096     -1.83804    -13.66853         0.000000      0.000000     -0.000000
     -1.39322      0.00000    -12.26896        -0.000829      0.000000     -0.000332
     -1.76264     -1.83804    -15.01772         0.000829     -0.000000      0.000332
     -0.65644     -1.83804    -18.49466         0.002072     -0.000000     -0.001321
     -3.51211      0.00000    -17.13893        -0.000344      0.000000     -0.000054
     -3.94336     -1.83804    -19.91586        -0.000995      0.000000      0.000464
     -2.80328     -1.83804    -23.23678        -0.000095      0.000000     -0.001210
      0.41346     -1.83804    -22.06725        -0.000400      0.000000      0.000366
     -0.35257      0.00000     -4.04989         0.000095     -0.000000      0.001210
     -3.56932      0.00000     -5.21942         0.000400     -0.000000     -0.000366
      0.78750     -0.00000     -7.37081         0.000995     -0.000000     -0.000464
     -2.49942      0.00000     -8.79201        -0.002072      0.000000      0.001321
 -----------------------------------------------------------------------------------
    total drift:                                0.000000      0.000000      0.000000
```

At a misfit of -1.5% the points were:

```
point 1
DAV:  68    -0.348847446684E+03    0.44653E-06   -0.71051E-06 19928   0.828E-03
   1 F= -.34884745E+03 E0= -.34884745E+03  d E =0.000000E+00
  in kB      12.81848    12.21797    -0.53417     0.00000     0.00000    -0.22232
  largest force 35.9 meV/Å
point 2
DAV:  11    -0.348848016951E+03    0.15038E-06   -0.11388E-06 11784   0.259E-03
   1 F= -.34884802E+03 E0= -.34884802E+03  d E =0.000000E+00
  in kB      13.08238    12.29707     0.06530     0.00000     0.00000     0.02968
  largest force 3.5 meV/Å
```

The last point's cell, positions and forces are:

```
  volume of cell :      623.07
      direct lattice vectors                 reciprocal lattice vectors
    -0.000000000 -3.732933400 -0.000000000    -0.080782972 -0.267885840 -0.008596530
    -6.192051809  1.866466700  0.024701392    -0.161565943  0.000000000 -0.017193060
     2.869739513  0.000000000-26.967402327    -0.000147990  0.000000000 -0.037097555

 POSITION                                       TOTAL-FORCE (eV/Angst)
 -----------------------------------------------------------------------------------
     -3.66936     -1.86647    -11.06174         0.000680     -0.000000      0.000267
      0.34705     -0.00000    -15.88096        -0.000680      0.000000     -0.000267
     -1.83865      0.00000    -20.61372         0.000049     -0.000000      0.000375
     -1.48366     -1.86647     -6.32898        -0.000049      0.000000     -0.000375
     -0.09351      0.00000    -24.95160         0.000851     -0.000000      0.001580
      0.00000     -1.86647     -0.00000         0.000000     -0.000000     -0.000000
     -3.22880     -1.86647     -1.99110        -0.000851      0.000000     -0.001580
      0.32584     -1.86647    -10.02686        -0.000136     -0.000000      0.000803
      1.43487     -1.86647    -13.48370         0.000000     -0.000000     -0.000000
     -1.47601      0.00000    -12.11031        -0.001552      0.000000     -0.001110
     -1.84631     -1.86647    -14.83239         0.001552     -0.000000      0.001110
     -0.75442     -1.86647    -18.26487        -0.002529     -0.000000      0.000020
     -3.64815      0.00000    -16.91584         0.000136      0.000000     -0.000803
     -4.08470     -1.86647    -19.66435        -0.000733     -0.000000      0.002208
     -2.95308     -1.86647    -22.95521        -0.000113      0.000000     -0.001169
      0.32125     -1.86647    -21.76042         0.001281      0.000000     -0.003234
     -0.36923      0.00000     -3.98749         0.000113     -0.000000      0.001169
     -3.64357      0.00000     -5.18228        -0.001281     -0.000000      0.003234
      0.76239     -0.00000     -7.27835         0.000733      0.000000     -0.002208
     -2.56790      0.00000     -8.67783         0.002529      0.000000     -0.000020
 -----------------------------------------------------------------------------------
    total drift:                               -0.000000      0.000000      0.000000
```

At a misfit of +1.5% the points were:

```
point 1
DAV:  81    -0.348850128460E+03    0.30868E-07   -0.16905E-06 14976   0.302E-03
   1 F= -.34885013E+03 E0= -.34885013E+03  d E =0.000000E+00
  in kB     -12.66661   -11.66323     0.20346    -0.00000     0.00000     0.01685
  largest force 29.5 meV/Å
point 2
DAV:  10    -0.348850462239E+03   -0.13737E-06   -0.33077E-06 15088   0.528E-03
   1 F= -.34885046E+03 E0= -.34885046E+03  d E =0.000000E+00
  in kB     -12.86090   -11.71981    -0.15530    -0.00000     0.00000    -0.00687
  largest force 3.2 meV/Å
```

The last point's cell, positions and forces are:

```
  volume of cell :      647.12
      direct lattice vectors                 reciprocal lattice vectors
    -0.000000000 -3.846626800  0.000000000    -0.078337307 -0.259968032 -0.008226927
    -6.380645328  1.923313400 -0.019135575    -0.156674614 -0.000000000 -0.016453855
     2.768043429  0.000000000-26.357479312     0.000113746 -0.000000000 -0.037927950

 POSITION                                       TOTAL-FORCE (eV/Angst)
 -----------------------------------------------------------------------------------
     -3.85193     -1.92331    -10.83967        -0.001441      0.000000     -0.000036
      0.23933      0.00000    -15.53695         0.001441     -0.000000      0.000036
     -2.05745      0.00000    -20.20514        -0.000537     -0.000000      0.000208
     -1.55515     -1.92331     -6.17148         0.000537      0.000000     -0.000208
     -0.27146      0.00000    -24.40538        -0.000717      0.000000     -0.000738
      0.00000     -1.92331      0.00000         0.000000      0.000000      0.000000
     -3.34114     -1.92331     -1.97123         0.000717     -0.000000      0.000738
      0.28077     -1.92331     -9.81521         0.000710     -0.000000      0.000646
      1.38402     -1.92331    -13.17874         0.000000      0.000000      0.000000
     -1.61341     -0.00000    -11.84684        -0.001023     -0.000000      0.002993
     -1.99919     -1.92331    -14.52977         0.001023      0.000000     -0.002993
     -0.91583     -1.92331    -17.88836         0.002206     -0.000000      0.001215
     -3.89337      0.00000    -16.56140        -0.000710      0.000000     -0.000646
     -4.33565     -1.92331    -19.25927         0.001388      0.000000     -0.000656
     -3.20307     -1.92331    -22.49759        -0.000341     -0.000000      0.000352
      0.18174     -1.92331    -21.27226        -0.000142     -0.000000      0.001148
     -0.40953      0.00000     -3.87903         0.000341      0.000000     -0.000352
     -3.79435      0.00000     -5.10436         0.000142      0.000000     -0.001148
      0.72305     -0.00000     -7.11735        -0.001388     -0.000000      0.000656
     -2.69678      0.00000     -8.48825        -0.002206      0.000000     -0.001215
 -----------------------------------------------------------------------------------
    total drift:                                0.000000     -0.000000      0.000000
```

At a misfit of +3.0% the points were:

```
point 1
DAV:  24    -0.348635330291E+03   -0.90853E-06   -0.50740E-06 18128   0.582E-03
   1 F= -.34863533E+03 E0= -.34863533E+03  d E =0.000000E+00
  in kB     -24.60289   -21.90283     0.57830     0.00000    -0.00000    -0.10057
  largest force 52.1 meV/Å
point 2
DAV:  11    -0.348636574250E+03    0.25759E-06   -0.28779E-06 14744   0.594E-03
   1 F= -.34863657E+03 E0= -.34863657E+03  d E =0.000000E+00
  in kB     -25.12796   -22.15921    -0.25336     0.00000    -0.00000    -0.05852
  largest force 9.6 meV/Å
point 3
DAV:  11    -0.348636708956E+03   -0.95439E-07   -0.51263E-06 13048   0.456E-03
   1 F= -.34863671E+03 E0= -.34863671E+03  d E =0.000000E+00
  in kB     -25.10119   -22.11375    -0.17149     0.00000    -0.00000     0.04608
  largest force 3.6 meV/Å
```

The last point's cell, positions and forces are:

```
  volume of cell :      659.65
      direct lattice vectors                 reciprocal lattice vectors
    -0.000000015 -3.903473500 -0.000000002    -0.077173353 -0.256182090 -0.008088444
    -6.474934232  1.951736775 -0.038032397    -0.154346703  0.000000001 -0.016176887
     2.733727047 -0.000000000-26.083001073     0.000225058  0.000000000 -0.038315559

 POSITION                                       TOTAL-FORCE (eV/Angst)
 -----------------------------------------------------------------------------------
     -3.94170     -1.95174    -10.73926         0.000397     -0.000000      0.000181
      0.20050      0.00000    -15.38177        -0.000397      0.000000     -0.000181
     -2.14114      0.00000    -20.02451        -0.000763      0.000000      0.000431
     -1.60006     -1.95174     -6.09653         0.000763     -0.000000     -0.000431
     -0.34217      0.00000    -24.16070        -0.000930      0.000000     -0.000797
     -0.00000     -1.95174     -0.00000         0.000000     -0.000000      0.000000
     -3.39904     -1.95174     -1.96034         0.000930     -0.000000      0.000797
      0.26060     -1.95174     -9.71677         0.000732     -0.000000     -0.001180
      1.36686     -1.95174    -13.04150         0.000000     -0.000000      0.000000
     -1.67574      0.00000    -11.72723        -0.001719      0.000000      0.003158
     -2.06546     -1.95174    -14.39380         0.001719     -0.000000     -0.003158
     -0.97595     -1.95174    -17.71826        -0.000260      0.000000      0.000673
     -4.00180      0.00000    -16.40426        -0.000732      0.000000      0.001180
     -4.44207     -1.95174    -19.07719         0.000608     -0.000000     -0.003154
     -3.30418     -1.95174    -22.29120        -0.000154      0.000000      0.001223
      0.13585     -1.95174    -21.05509         0.000380     -0.000000      0.000517
     -0.43703      0.00000     -3.82983         0.000154     -0.000000     -0.001223
     -3.87706      0.00000     -5.06594        -0.000380      0.000000     -0.000517
      0.70086      0.00000     -7.04384        -0.000608      0.000000      0.003154
     -2.76526      0.00000     -8.40278         0.000260     -0.000000     -0.000673
 -----------------------------------------------------------------------------------
    total drift:                                0.000000      0.000000      0.000000
```

The stress that the unstrained cell keeps does work on any strain, which would favour one sign. So the strain energy is the energy less V₀ σ₀:ε, where ε is the whole strain of the relaxed cell. Together, the points are:

| misfit (%) | energy (meV/atom) | strain energy (meV/atom) | from the elastic tensor (meV/atom) | mean tension in the plane (GPa) | strain along the normal (%) | space group |
| --- | --- | --- | --- | --- | --- | --- |
| -3.0 | 15.04 | 15.01 | 14.80 | -2.524 | 2.49 | C2/m |
| -1.5 | 3.77 | 3.76 | 3.70 | -1.277 | 1.15 | C2/m |
| 0.0 | 0.00 | 0.00 | 0.00 | 0.000 | 0.00 | C2/m |
| 1.5 | 3.65 | 3.67 | 3.70 | 1.221 | -1.06 | C2/m |
| 3.0 | 14.34 | 14.38 | 14.80 | 2.353 | -2.06 | C2/m |

The elastic tensor gives this plane a biaxial modulus M of 83.0 GPa, an energy of M e² per volume, and a strain along the normal of -0.75 e. The strain energies depart from that as the response stops being linear.

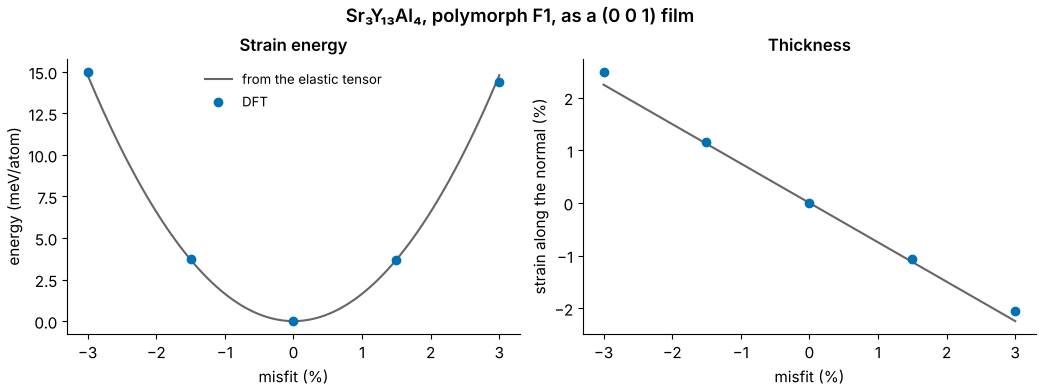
The strain energy of polymorph F1 when its (0 0 1) plane is stretched or squeezed equally in all directions (left), and its strain along the normal (right). The grey lines are what the elastic tensor predicts.

### How far to trust it

The error bars are those of the fits, and leave out the functional's error and the effect of temperature. These runs follow this polymorph alone, in its own cell and symmetry, so they would miss most transitions.
